# Thermoelectric transport: K2TlAgHg2Sb6O18, polymorph F1-3

The bands are VASP's, in r²SCAN, with a Hubbard U where the polymorph has one.

The nominal charges in K2TlAgHg2Sb6O18 are K +1, Tl +1, Ag +1, Hg +1, Sb +5 and O -2.

## Thermoelectric transport in K2TlAgHg2Sb6O18 (F1-3)

The values are those of state F1-3, which stands for the polymorph. The bands, and any rates of scattering, are those of the calculation of the carriers.

### From the bands alone

The Seebeck coefficient S is the mean entropy that a carrier takes with it, over its charge. It depends on how the time between collisions changes with energy, and not on its size, so with few carriers, all of one kind, the bands nearly settle it. Rigid bands are filled to each doping. Two simple models show how much it hangs on the scattering: one time for all carriers, and a rate in proportion to the density of states, as sound waves give. σ/τ is the conductivity for each second of that one time. A mean S is tr(σS)/tr σ, in which each direction counts by its conductivity, so off-diagonal terms can put it outside the three entries shown. The second model's rate can turn the sign of S, which is that model's doing and no prediction. Where heat excites about as many carriers as the doping gives, electrons and holes cancel in S, which then hangs on the gap and on the ratio of their times.

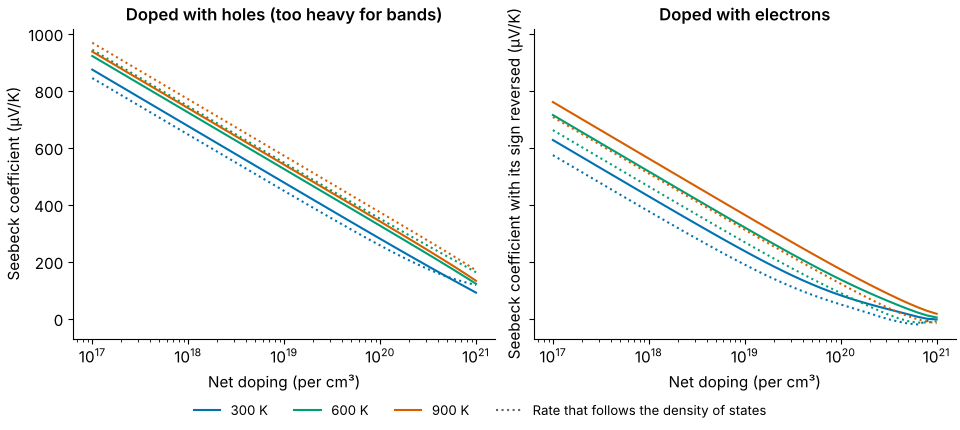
The Seebeck coefficient of K2TlAgHg2Sb6O18 (F1-3) from its bands alone, for grains side by side. Solid lines give every carrier the same time between collisions, and dotted ones a rate of scattering in proportion to the density of states. Where the carriers are too heavy for bands, the values are only formal.

With holes, which are too heavy for band transport, so that these are formal values, BoltzTraP2's sums give the following, with S in μV/K:

| T (K) | Net doping per cm³ | Fermi level into the band (eV) | S xx | S yy | S zz | Mean S | Mean S in the second model | σ/τ (S/(m s)) |
| --- | --- | --- | --- | --- | --- | --- | --- | --- |
| 300 | 10¹⁷ | −0.206 | +887 | +883 | +828 | +874 | +844 | 8.12×10¹⁴ |
| 300 | 3×10¹⁷ | −0.177 | +792 | +788 | +733 | +779 | +749 | 2.44×10¹⁵ |
| 300 | 10¹⁸ | −0.146 | +689 | +684 | +629 | +675 | +646 | 8.12×10¹⁵ |
| 300 | 3×10¹⁸ | −0.118 | +594 | +589 | +535 | +581 | +551 | 2.43×10¹⁶ |
| 300 | 10¹⁹ | −0.086 | +490 | +486 | +431 | +477 | +448 | 8.10×10¹⁶ |
| 300 | 3×10¹⁹ | −0.057 | +396 | +391 | +336 | +383 | +355 | 2.42×10¹⁷ |
| 300 | 10²⁰ | −0.024 | +294 | +288 | +232 | +280 | +257 | 7.91×10¹⁷ |
| 300 | 3×10²⁰ | +0.010 | +204 | +195 | +135 | +188 | +177 | 2.26×10¹⁸ |
| 300 | 10²¹ | +0.061 | +113 | +89 | +24 | +91 | +118 | 6.34×10¹⁸ |
| 600 | 10¹⁷ | −0.460 | +943 | +918 | +868 | +922 | +944 | 6.26×10¹⁴ |
| 600 | 3×10¹⁷ | −0.404 | +848 | +823 | +773 | +827 | +849 | 1.88×10¹⁵ |
| 600 | 10¹⁸ | −0.341 | +744 | +719 | +669 | +723 | +745 | 6.26×10¹⁵ |
| 600 | 3×10¹⁸ | −0.285 | +650 | +625 | +575 | +628 | +651 | 1.88×10¹⁶ |
| 600 | 10¹⁹ | −0.222 | +546 | +521 | +471 | +525 | +547 | 6.25×10¹⁶ |
| 600 | 3×10¹⁹ | −0.165 | +451 | +426 | +376 | +430 | +453 | 1.87×10¹⁷ |
| 600 | 10²⁰ | −0.101 | +347 | +321 | +271 | +326 | +350 | 6.16×10¹⁷ |
| 600 | 3×10²⁰ | −0.038 | +252 | +224 | +173 | +230 | +259 | 1.79×10¹⁸ |
| 600 | 10²¹ | +0.046 | +145 | +111 | +59 | +122 | +162 | 5.36×10¹⁸ |
| 900 | 10¹⁷ | −0.725 | +955 | +930 | +889 | +937 | +968 | 5.29×10¹⁴ |
| 900 | 3×10¹⁷ | −0.639 | +860 | +835 | +794 | +842 | +873 | 1.59×10¹⁵ |
| 900 | 10¹⁸ | −0.546 | +756 | +732 | +691 | +739 | +770 | 5.29×10¹⁵ |
| 900 | 3×10¹⁸ | −0.461 | +662 | +637 | +596 | +644 | +675 | 1.59×10¹⁶ |
| 900 | 10¹⁹ | −0.367 | +558 | +533 | +492 | +540 | +571 | 5.28×10¹⁶ |
| 900 | 3×10¹⁹ | −0.281 | +463 | +438 | +397 | +445 | +477 | 1.58×10¹⁷ |
| 900 | 10²⁰ | −0.186 | +359 | +334 | +293 | +341 | +373 | 5.22×10¹⁷ |
| 900 | 3×10²⁰ | −0.094 | +262 | +236 | +195 | +244 | +278 | 1.53×10¹⁸ |
| 900 | 10²¹ | +0.024 | +149 | +123 | +83 | +133 | +169 | 4.62×10¹⁸ |

With four different tenths of the k-points left out of the fit, the mean S at 300 K and 10¹⁹ holes per cm³ is +476.3, +477.8, +474.1 and +476.3.

With electrons, BoltzTraP2's sums give the following, with S in μV/K:

| T (K) | Net doping per cm³ | Fermi level into the band (eV) | S xx | S yy | S zz | Mean S | Mean S in the second model | σ/τ (S/(m s)) |
| --- | --- | --- | --- | --- | --- | --- | --- | --- |
| 300 | 10¹⁷ | −0.123 | −628 | −625 | −626 | −627 | −574 | 4.62×10¹⁵ |
| 300 | 3×10¹⁷ | −0.095 | −534 | −531 | −531 | −532 | −479 | 1.38×10¹⁶ |
| 300 | 10¹⁸ | −0.063 | −431 | −427 | −428 | −429 | −376 | 4.61×10¹⁶ |
| 300 | 3×10¹⁸ | −0.033 | −337 | −334 | −335 | −336 | −284 | 1.38×10¹⁷ |
| 300 | 10¹⁹ | +0.003 | −239 | −235 | −235 | −237 | −189 | 4.58×10¹⁷ |
| 300 | 3×10¹⁹ | +0.045 | −157 | −152 | −152 | −154 | −113 | 1.35×10¹⁸ |
| 300 | 10²⁰ | +0.120 | −87 | −77 | −77 | −81 | −49 | 4.32×10¹⁸ |
| 300 | 3×10²⁰ | +0.239 | −48 | −25 | −16 | −34 | 0 | 1.08×10¹⁹ |
| 300 | 10²¹ | +0.435 | −10 | +124 | +28 | +3 | −4 | 1.43×10¹⁹ |
| 600 | 10¹⁷ | −0.304 | −725 | −707 | −706 | −714 | −661 | 4.27×10¹⁵ |
| 600 | 3×10¹⁷ | −0.247 | −630 | −612 | −611 | −620 | −567 | 1.28×10¹⁶ |
| 600 | 10¹⁸ | −0.184 | −527 | −508 | −507 | −516 | −463 | 4.26×10¹⁶ |
| 600 | 3×10¹⁸ | −0.126 | −433 | −414 | −413 | −422 | −369 | 1.28×10¹⁷ |
| 600 | 10¹⁹ | −0.061 | −331 | −311 | −310 | −320 | −268 | 4.23×10¹⁷ |
| 600 | 3×10¹⁹ | +0.005 | −241 | −220 | −218 | −229 | −179 | 1.25×10¹⁸ |
| 600 | 10²⁰ | +0.098 | −152 | −124 | −122 | −137 | −89 | 3.93×10¹⁸ |
| 600 | 3×10²⁰ | +0.222 | −88 | −38 | −37 | −64 | −17 | 9.52×10¹⁸ |
| 600 | 10²¹ | +0.433 | −21 | +89 | +28 | −4 | +10 | 1.42×10¹⁹ |
| 900 | 10¹⁷ | −0.509 | −779 | −743 | −743 | −760 | −707 | 3.71×10¹⁵ |
| 900 | 3×10¹⁷ | −0.423 | −684 | −648 | −648 | −665 | −613 | 1.11×10¹⁶ |
| 900 | 10¹⁸ | −0.330 | −581 | −545 | −544 | −562 | −509 | 3.71×10¹⁶ |
| 900 | 3×10¹⁸ | −0.244 | −486 | −450 | −450 | −467 | −415 | 1.11×10¹⁷ |
| 900 | 10¹⁹ | −0.148 | −383 | −347 | −346 | −364 | −312 | 3.68×10¹⁷ |
| 900 | 3×10¹⁹ | −0.056 | −291 | −253 | −252 | −271 | −219 | 1.08×10¹⁸ |
| 900 | 10²⁰ | +0.059 | −195 | −151 | −151 | −173 | −122 | 3.37×10¹⁸ |
| 900 | 3×10²⁰ | +0.197 | −116 | −55 | −59 | −89 | −40 | 8.19×10¹⁸ |
| 900 | 10²¹ | +0.421 | −31 | +39 | +11 | −17 | +17 | 1.36×10¹⁹ |

With four different tenths of the k-points left out of the fit, the mean S at 300 K and 10¹⁹ electrons per cm³ is −236.7, −236.8, −236.7 and −236.8.

### Limits

The error bar on a Seebeck coefficient from the bands alone is its largest change when a tenth of the k-points is left out of the fit. That covers the sampling alone, and not the functional or the model. Two of the holes' bands meet within 0.1 eV of the edge. The series rounds such a crossing, which can move the mass by more than its error bar. Spin–orbit coupling is left out of F1-3, though heavy elements make up much of a band edge in the run that relaxed the cell, so that side's mass is uncertain. No power factor is given for holes. The holes' conductivity mass is over 3 electron masses, so they would go only about an atomic spacing between collisions, and band transport doesn't describe them. No power factor is given for electrons. It would need the static permittivity and the elastic constants of this cell from DFT. The holes are so heavy that they may hop, and the Seebeck coefficient of a band then doesn't apply. The bands are taken as rigid, and as they are at 0 K. Whether the crystal can be doped so far, or survives these temperatures, isn't decided here.
